# Inelastic neutron scattering: Na4SrTe2F2, polymorph F2

The nominal charges in Na4SrTe2F2 are Na +1, Sr +2, Te -2 and F -1.

The phonons here are calculated in the learned interatomic potential that was used for the structure search.

A neutron that creates a phonon loses that phonon's energy, so the scattering at each momentum transfer Q maps the spectrum. For one mode of angular frequency ω and eigenvector e, the strength is |Σ b·exp(−Q·U·Q/2)·(Q·e)/√m|²·(n + 1)·ħ/(2ω). Σ runs over the primitive cell's N atoms, b is the natural element's coherent scattering length in pymatgen's table, U the atom's mean square displacement, m its mass and n the mode's occupation. The dynamical matrix is taken at Q with the atoms' positions in its phases, so e already holds the phase factor through which the atoms interfere. S(Q, E) is the sum of the strengths in an energy bin, averaged over the directions of Q, and divided by N and by the bin's width. Modes under 0.1 THz are left out.

Polymorph F2's values are those of ordering F2-1 (Pm, 54 atoms) alone. It stands for 100% of the weight at 300 K, which is its own and that of any other orderings that weren't calculated and are assigned to it. It is periodic, so disorder among the sites isn't included.

## Polymorph F2

The phonons are the learned potential's, from a supercell of 1782 atoms. In each of 40 shells of Q, 0.25 1/Å thick, 100 vectors were drawn at random. The table gives S(Q, E) in thousandths of fm² per meV and atom, averaged over ranges of Q in 1/Å. Empty rows are skipped. Below the optical modes the scattering comes from few of the vectors, and is the least sure. Warming fills the low modes, but its thermal factor also weakens every one-phonon line, so the warm spectrum can lie under the cold one at high energies.

| Energy (meV) | 20 K, Q 0 to 2 | 20 K, Q 2 to 4 | 20 K, Q 4 to 6 | 20 K, Q 6 to 8 | 20 K, Q 8 to 10 | 300 K, Q 2 to 10 |
| --- | --- | --- | --- | --- | --- | --- |
| 0.0 to 1.1 | 0.3 | 3.3 | 1.8 | 213.9 | 6.3 | 488.0 |
| 1.1 to 2.3 | 0.1 | 8.9 | 15.2 | 22.5 | 48.7 | 130.7 |
| 2.3 to 3.4 | 0.3 | 5.0 | 20.9 | 31.6 | 61.4 | 123.5 |
| 3.4 to 4.6 | 0.7 | 18.5 | 34.3 | 53.3 | 84.9 | 168.7 |
| 4.6 to 5.7 | 1.8 | 20.3 | 49.3 | 82.0 | 140.9 | 200.1 |
| 5.7 to 6.9 | 3.0 | 33.7 | 75.9 | 128.7 | 209.6 | 256.0 |
| 6.9 to 8.0 | 3.2 | 32.7 | 84.8 | 143.7 | 216.0 | 255.9 |
| 8.0 to 9.2 | 3.8 | 31.2 | 82.8 | 147.0 | 243.2 | 239.1 |
| 9.2 to 10.3 | 3.9 | 37.0 | 86.6 | 162.2 | 249.1 | 227.0 |
| 10.3 to 11.4 | 4.1 | 39.3 | 91.5 | 170.4 | 254.2 | 218.1 |
| 11.4 to 12.6 | 3.2 | 29.0 | 70.8 | 130.4 | 179.0 | 138.3 |
| 12.6 to 13.7 | 4.1 | 33.9 | 87.0 | 151.3 | 210.0 | 149.4 |
| 13.7 to 14.9 | 5.3 | 38.5 | 100.9 | 174.0 | 246.6 | 166.3 |
| 14.9 to 16.0 | 4.7 | 33.8 | 85.1 | 141.4 | 211.9 | 134.0 |
| 16.0 to 17.2 | 4.4 | 30.8 | 75.4 | 134.1 | 193.0 | 118.2 |
| 17.2 to 18.3 | 3.8 | 26.5 | 63.0 | 105.7 | 159.6 | 91.8 |
| 18.3 to 19.5 | 3.5 | 21.5 | 52.5 | 93.7 | 131.9 | 74.8 |
| 19.5 to 20.6 | 2.5 | 18.4 | 44.7 | 76.9 | 113.0 | 61.2 |
| 20.6 to 21.7 | 2.6 | 23.6 | 50.2 | 88.6 | 130.2 | 68.8 |
| 21.7 to 22.9 | 2.7 | 25.9 | 60.6 | 103.8 | 147.7 | 76.5 |
| 22.9 to 24.0 | 2.5 | 23.9 | 63.6 | 94.5 | 148.0 | 74.6 |
| 24.0 to 25.2 | 2.2 | 15.9 | 38.3 | 66.5 | 97.0 | 47.8 |
| 25.2 to 26.3 | 2.6 | 15.8 | 39.4 | 73.1 | 96.4 | 48.6 |
| 26.3 to 27.5 | 1.4 | 9.3 | 23.2 | 41.5 | 55.9 | 28.1 |
| 27.5 to 28.6 | 2.9 | 19.2 | 48.2 | 80.6 | 118.7 | 58.6 |
| 28.6 to 29.8 | 3.9 | 22.3 | 56.7 | 103.0 | 145.3 | 70.9 |
| 29.8 to 30.9 | 4.6 | 21.2 | 55.8 | 102.7 | 139.2 | 68.4 |
| 30.9 to 32.1 | 2.9 | 13.5 | 40.8 | 66.8 | 96.9 | 45.8 |
| 32.1 to 33.2 | 2.6 | 12.8 | 32.2 | 62.4 | 79.5 | 37.9 |
| 33.2 to 34.3 | 1.5 | 8.3 | 22.7 | 42.5 | 56.7 | 26.0 |
| 34.3 to 35.5 | 2.2 | 10.9 | 29.5 | 54.3 | 71.3 | 32.5 |
| 35.5 to 36.6 | 2.0 | 8.8 | 25.2 | 43.7 | 61.4 | 26.6 |
| 36.6 to 37.8 | 0.4 | 2.2 | 7.4 | 11.2 | 16.6 | 7.2 |
| 37.8 to 38.9 | 0.7 | 2.7 | 8.6 | 15.1 | 19.5 | 9.0 |
| 38.9 to 40.1 | 0.6 | 3.1 | 8.9 | 14.5 | 19.0 | 8.8 |
| 40.1 to 41.2 | 0.3 | 1.8 | 4.1 | 8.0 | 10.6 | 4.7 |
| 41.2 to 42.4 | 0.1 | 1.0 | 2.5 | 3.8 | 5.3 | 2.4 |
| 42.4 to 43.5 | 0.2 | 0.9 | 2.7 | 4.3 | 6.8 | 2.6 |
| 43.5 to 44.6 | 0.3 | 1.7 | 4.2 | 8.4 | 10.4 | 4.5 |

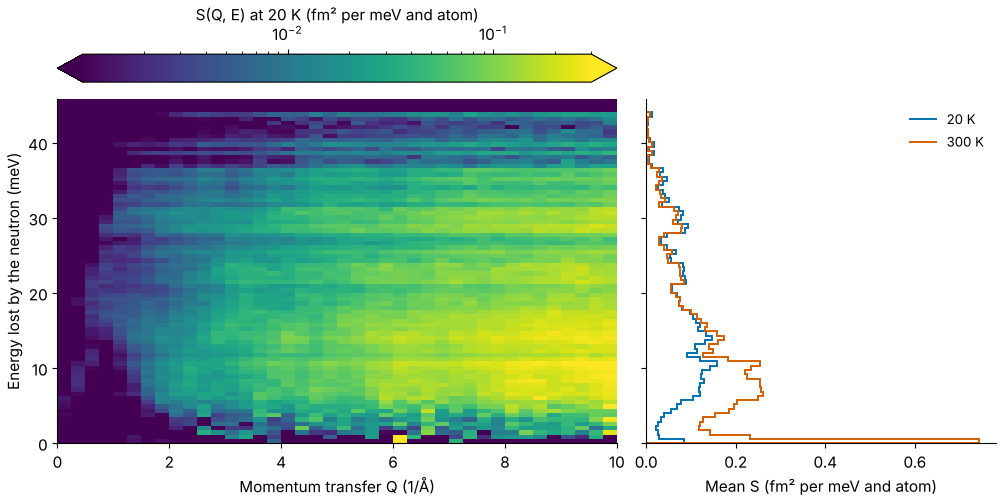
The coherent one-phonon scattering by a powder of F2 at 20 K (left, on a logarithmic scale), and its mean over Q from 2 to 10 1/Å at two temperatures (right). The speckle comes from sampling 100 vectors in each shell of Q.

These are the peaks of the mean spectrum at 20 K. A peak is a bin, 0.57 meV wide, that stands over three combined standard errors above the dip between it and any higher one. The search starts after the first bin that lies wholly above 0.1 THz, and at most the ten highest are listed.

| Energy (meV) | THz | S (fm² per meV and atom) | Standard error of S over ten batches of directions |
| --- | --- | --- | --- |
| 10.6 | 2.56 | 0.1583 | ±0.0026 |
| 14.0 | 3.39 | 0.1460 | ±0.0028 |
| 21.5 | 5.19 | 0.0891 | ±0.0018 |
| 25.5 | 6.16 | 0.0663 | ±0.0016 |
| 28.9 | 6.99 | 0.0933 | ±0.0012 |
| 30.6 | 7.40 | 0.0822 | ±0.0015 |
| 32.3 | 7.82 | 0.0519 | ±0.0009 |
| 35.2 | 8.51 | 0.0466 | ±0.0008 |
| 36.3 | 8.79 | 0.0380 | ±0.0012 |
| 38.6 | 9.34 | 0.0175 | ±0.0005 |

## Limits

As a test, six supercells were drawn from the harmonic phonons' own distribution of displacements, with zero-point motion. This is the rms force that the harmonic constants miss in them, as a share of the whole, at the first of 100, 300 and 600 K where it passes 40%. The test's supercell is smaller than the phonons', and has harmonic constants of its own. A large share need not shift an element's mean frequency much.

| T (K) | All atoms of F2 | F | Na | Sr | Te |
| --- | --- | --- | --- | --- | --- |
| 300 | 60% | 71% | 66% | 26% | 32% |

The bars cover the sampling alone. Incoherent scattering, absorption, scattering by several phonons and the modes' widths are left out, as is which Q and E an instrument can reach. In F2 60% of the rms force at 300 K isn't harmonic, so its values at that temperature and above are rough. No separate long-range electric term is added to the phonons, so the splitting of longitudinal from transverse optical modes is missing at Γ and rough near it.
